# Thermoelectric transport: Y2V4Cu3O16, polymorph S4

The bands are VASP's, in r²SCAN, with a Hubbard U where the polymorph has one.

The nominal charges in Y2V4Cu3O16 are Y +3, V +5, Cu +2 and O -2.

## Thermoelectric transport in Y2V4Cu3O16 (S4)

The values are those of state S4, which stands for the polymorph. The bands, and any rates of scattering, are those of the calculation of the carriers.

### From the bands alone

The Seebeck coefficient S is the mean entropy that a carrier takes with it, over its charge. It depends on how the time between collisions changes with energy, and not on its size, so with few carriers, all of one kind, the bands nearly settle it. Rigid bands are filled to each doping. Two simple models show how much it hangs on the scattering: one time for all carriers, and a rate in proportion to the density of states, as sound waves give. σ/τ is the conductivity for each second of that one time. A mean S is tr(σS)/tr σ, in which each direction counts by its conductivity, so off-diagonal terms can put it outside the three entries shown. The second model's rate can turn the sign of S, which is that model's doing and no prediction. Where heat excites about as many carriers as the doping gives, electrons and holes cancel in S, which then hangs on the gap and on the ratio of their times.

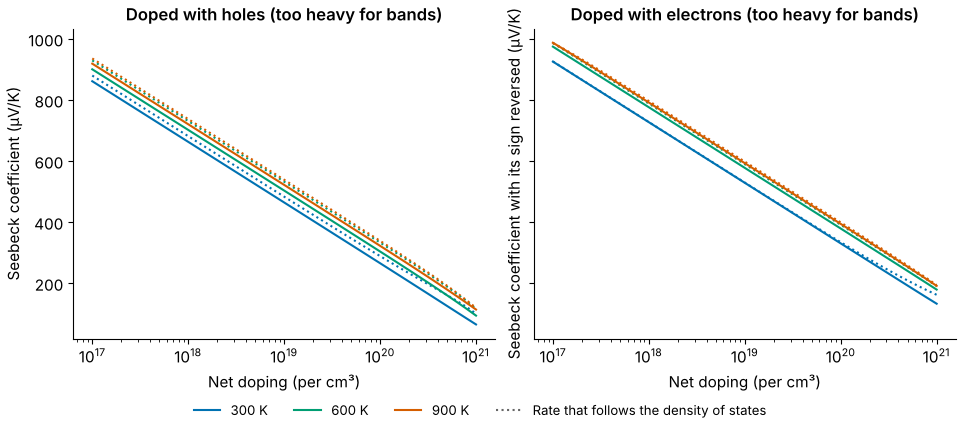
The Seebeck coefficient of Y2V4Cu3O16 (S4) from its bands alone, for grains side by side. Solid lines give every carrier the same time between collisions, and dotted ones a rate of scattering in proportion to the density of states. Where the carriers are too heavy for bands, the values are only formal.

With holes, which are too heavy for band transport, so that these are formal values, BoltzTraP2's sums give the following, with S in μV/K:

| T (K) | Net doping per cm³ | Fermi level into the band (eV) | S xx | S yy | S zz | Mean S | Mean S in the second model | σ/τ (S/(m s)) |
| --- | --- | --- | --- | --- | --- | --- | --- | --- |
| 300 | 10¹⁷ | −0.208 | +880 | +823 | +812 | +861 | +880 | 4.60×10¹⁴ |
| 300 | 3×10¹⁷ | −0.180 | +786 | +729 | +717 | +767 | +785 | 1.38×10¹⁵ |
| 300 | 10¹⁸ | −0.149 | +682 | +625 | +613 | +663 | +682 | 4.60×10¹⁵ |
| 300 | 3×10¹⁸ | −0.120 | +587 | +530 | +519 | +568 | +587 | 1.38×10¹⁶ |
| 300 | 10¹⁹ | −0.089 | +483 | +427 | +415 | +464 | +484 | 4.59×10¹⁶ |
| 300 | 3×10¹⁹ | −0.060 | +389 | +333 | +319 | +370 | +390 | 1.37×10¹⁷ |
| 300 | 10²⁰ | −0.026 | +284 | +230 | +213 | +266 | +289 | 4.52×10¹⁷ |
| 300 | 3×10²⁰ | +0.010 | +187 | +141 | +110 | +170 | +201 | 1.31×10¹⁸ |
| 300 | 10²¹ | +0.076 | +74 | +78 | −16 | +65 | +101 | 3.86×10¹⁸ |
| 600 | 10¹⁷ | −0.453 | +911 | +923 | +844 | +900 | +930 | 4.03×10¹⁴ |
| 600 | 3×10¹⁷ | −0.396 | +816 | +828 | +750 | +806 | +835 | 1.21×10¹⁵ |
| 600 | 10¹⁸ | −0.334 | +713 | +724 | +646 | +702 | +731 | 4.03×10¹⁵ |
| 600 | 3×10¹⁸ | −0.277 | +618 | +630 | +551 | +607 | +636 | 1.21×10¹⁶ |
| 600 | 10¹⁹ | −0.214 | +514 | +526 | +447 | +503 | +533 | 4.03×10¹⁶ |
| 600 | 3×10¹⁹ | −0.157 | +419 | +432 | +352 | +409 | +438 | 1.20×10¹⁷ |
| 600 | 10²⁰ | −0.092 | +314 | +331 | +247 | +304 | +333 | 3.99×10¹⁷ |
| 600 | 3×10²⁰ | −0.026 | +216 | +244 | +147 | +207 | +236 | 1.17×10¹⁸ |
| 600 | 10²¹ | +0.075 | +97 | +171 | +38 | +94 | +116 | 3.58×10¹⁸ |
| 900 | 10¹⁷ | −0.707 | +922 | +999 | +892 | +919 | +936 | 3.60×10¹⁴ |
| 900 | 3×10¹⁷ | −0.622 | +827 | +906 | +798 | +824 | +841 | 1.08×10¹⁵ |
| 900 | 10¹⁸ | −0.529 | +723 | +803 | +694 | +721 | +738 | 3.60×10¹⁵ |
| 900 | 3×10¹⁸ | −0.444 | +629 | +708 | +599 | +626 | +643 | 1.08×10¹⁶ |
| 900 | 10¹⁹ | −0.350 | +525 | +604 | +495 | +522 | +539 | 3.60×10¹⁶ |
| 900 | 3×10¹⁹ | −0.264 | +430 | +510 | +401 | +427 | +444 | 1.08×10¹⁷ |
| 900 | 10²⁰ | −0.167 | +325 | +408 | +298 | +323 | +339 | 3.56×10¹⁷ |
| 900 | 3×10²⁰ | −0.072 | +226 | +318 | +205 | +226 | +240 | 1.04×10¹⁸ |
| 900 | 10²¹ | +0.060 | +109 | +227 | +127 | +114 | +119 | 3.16×10¹⁸ |

With four different tenths of the k-points left out of the fit, the mean S at 300 K and 10¹⁹ holes per cm³ is +464.4, +464.3, +464.5 and +464.5.

With electrons, which are too heavy for band transport, so that these are formal values, BoltzTraP2's sums give the following, with S in μV/K:

| T (K) | Net doping per cm³ | Fermi level into the band (eV) | S xx | S yy | S zz | Mean S | Mean S in the second model | σ/τ (S/(m s)) |
| --- | --- | --- | --- | --- | --- | --- | --- | --- |
| 300 | 10¹⁷ | −0.234 | −912 | −933 | −930 | −926 | −926 | 1.29×10¹⁴ |
| 300 | 3×10¹⁷ | −0.206 | −817 | −839 | −836 | −831 | −832 | 3.88×10¹⁴ |
| 300 | 10¹⁸ | −0.174 | −713 | −735 | −732 | −727 | −728 | 1.29×10¹⁵ |
| 300 | 3×10¹⁸ | −0.146 | −619 | −640 | −637 | −633 | −633 | 3.88×10¹⁵ |
| 300 | 10¹⁹ | −0.115 | −515 | −536 | −534 | −529 | −530 | 1.29×10¹⁶ |
| 300 | 3×10¹⁹ | −0.086 | −420 | −442 | −439 | −434 | −436 | 3.86×10¹⁶ |
| 300 | 10²⁰ | −0.054 | −316 | −338 | −335 | −330 | −334 | 1.26×10¹⁷ |
| 300 | 3×10²⁰ | −0.024 | −219 | −245 | −241 | −236 | −246 | 3.62×10¹⁷ |
| 300 | 10²¹ | +0.015 | −108 | −146 | −139 | −133 | −162 | 1.03×10¹⁸ |
| 600 | 10¹⁷ | −0.508 | −949 | −986 | −984 | −975 | −987 | 8.88×10¹³ |
| 600 | 3×10¹⁷ | −0.452 | −854 | −891 | −889 | −880 | −892 | 2.66×10¹⁴ |
| 600 | 10¹⁸ | −0.389 | −750 | −787 | −785 | −776 | −788 | 8.88×10¹⁴ |
| 600 | 3×10¹⁸ | −0.333 | −656 | −693 | −691 | −682 | −694 | 2.66×10¹⁵ |
| 600 | 10¹⁹ | −0.270 | −552 | −589 | −587 | −578 | −590 | 8.87×10¹⁵ |
| 600 | 3×10¹⁹ | −0.213 | −457 | −494 | −492 | −483 | −495 | 2.66×10¹⁶ |
| 600 | 10²⁰ | −0.150 | −353 | −390 | −388 | −379 | −391 | 8.78×10¹⁶ |
| 600 | 3×10²⁰ | −0.091 | −257 | −295 | −294 | −284 | −297 | 2.58×10¹⁷ |
| 600 | 10²¹ | −0.019 | −149 | −190 | −190 | −179 | −191 | 7.97×10¹⁷ |
| 900 | 10¹⁷ | −0.793 | −962 | −996 | −1000 | −987 | −986 | 7.06×10¹³ |
| 900 | 3×10¹⁷ | −0.707 | −874 | −902 | −906 | −895 | −899 | 2.12×10¹⁴ |
| 900 | 10¹⁸ | −0.614 | −771 | −798 | −803 | −792 | −797 | 7.05×10¹⁴ |
| 900 | 3×10¹⁸ | −0.529 | −676 | −703 | −708 | −697 | −702 | 2.11×10¹⁵ |
| 900 | 10¹⁹ | −0.435 | −573 | −600 | −604 | −593 | −598 | 7.04×10¹⁵ |
| 900 | 3×10¹⁹ | −0.350 | −478 | −505 | −509 | −498 | −503 | 2.11×10¹⁶ |
| 900 | 10²⁰ | −0.255 | −374 | −401 | −405 | −394 | −399 | 6.99×10¹⁶ |
| 900 | 3×10²⁰ | −0.167 | −278 | −305 | −310 | −299 | −303 | 2.06×10¹⁷ |
| 900 | 10²¹ | −0.063 | −171 | −197 | −203 | −191 | −194 | 6.47×10¹⁷ |

With four different tenths of the k-points left out of the fit, the mean S at 300 K and 10¹⁹ electrons per cm³ is −528.4, −528.9, −528.2 and −528.7.

### Limits

The error bar on a Seebeck coefficient from the bands alone is its largest change when a tenth of the k-points is left out of the fit. That covers the sampling alone, and not the functional or the model. U − J is 3.6 eV on Cu d, as fixed by matching HSE06's moment in this compound. The moments were started opposed, as in the lowest of the calculated orders that fit this cell, and the cell ended with 1.0 μB. That state is kept at every temperature. That parts the two spins' edges by 325 meV for holes and 131 meV for electrons. Once heat disorders the moments both spins would count alike, which can double a band's effective density of states and add up to (k/e) ln 2 to the size of its Seebeck coefficient. Any open shell's filling is the one in which the run settled, and wasn't compared with others. No power factor is given. Moments that heat has disordered would scatter the carriers and change their bands, which this calculation leaves out. The holes are so heavy that they may hop, and the Seebeck coefficient of a band then doesn't apply. The electrons are so heavy that they may hop, and the Seebeck coefficient of a band then doesn't apply. The bands are taken as rigid, and as they are at 0 K. Whether the crystal can be doped so far, or survives these temperatures, isn't decided here.
